# The search for the structures of ZrTa2In3F23

The nominal charges in ZrTa2In3F23 are Zr +4, Ta +5, In +3 and F -1. A search relaxed 32143 starts, in cells of up to 58 atoms, and found 3585 distinct states, numbered from the lowest. These energies come from a learned interatomic potential, not from DFT, and are for static structures at zero pressure. They are in meV per atom above the lowest state. A structure is given by its space group, its conventional cell in Å and degrees, and one atom of each site, with its Wyckoff position and fractional coordinates. Wave vectors and meshes refer to the primitive cell that was calculated, which isn't always the one printed. An atom's neighbours are those within 1.2 times the distance of its nearest, with each distance scaled by the two atoms' covalent radii, and any within the sum of those radii.

## The course of the search

Of the states, 94 lie within 5 meV/atom of the lowest, 331 within 10, 1737 within 25, 2947 within 50 and 3460 within 100. After the first search, 3 more lineages each began from starts of their own, and then all were merged. Before the merger the first search ended at 0.0 meV/atom, and the others at +6.0, +5.5 and +6.6. No start reached the lowest state directly: it came from changing or reordering another, so a lower state may well exist. Within 50 meV/atom of it, starts reached 2945 states, 2247 of them only once and 197 twice. By the Chao1 estimate about 12744 more in that range were missed.

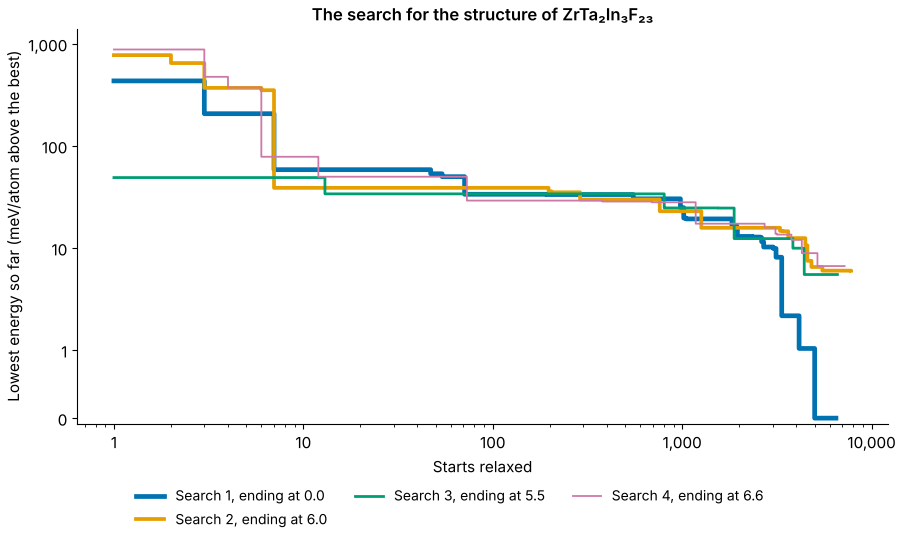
The lowest energy against the number of starts in 4 independent searches, which ended at 0.0, 6.0, 5.5 and 6.6 meV/atom above the lowest state. They were then merged, and 3,960 more starts, not shown, found nothing lower. The energy axis is linear up to 1 meV/atom and logarithmic above.

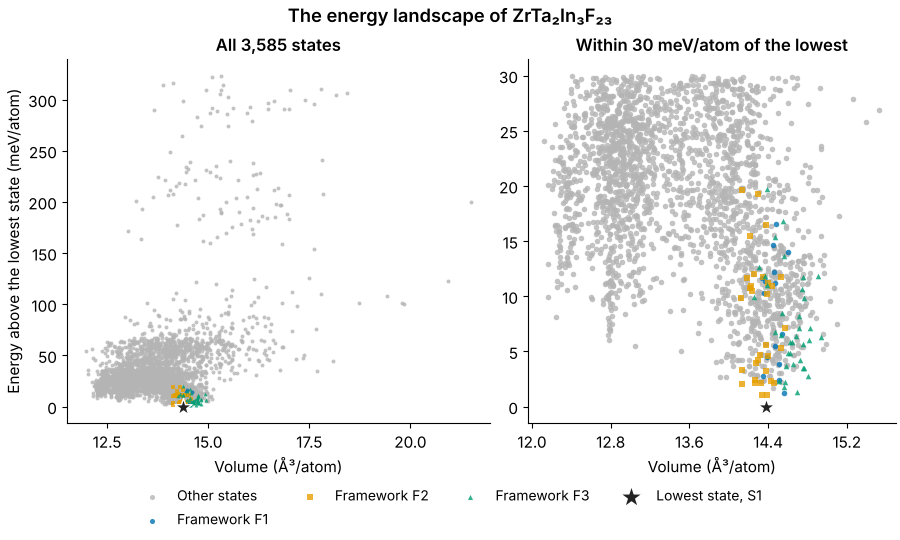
The energy and volume of the 3,585 states that the search relaxed fully, of which 2,252 lie within 30 meV/atom of the lowest. The lowest, S1, has space group P1 and 14.38 Å³/atom. Only the lower starts were followed to the end, so high states are under-counted. A framework's colour marks any state that loosely matches its geometry, in a cell of any size.

## The low-lying structures

S1, with 58 atoms in the cell that was calculated:
P1; a 5.342, b 9.754, c 16.566, α 100.9, β 98.5, γ 94.2
Zr 0.540 0.169 0.337
Zr 0.057 0.702 0.344
Ta 0.868 0.571 0.889
Ta 0.190 0.434 0.617
Ta 0.411 0.099 0.895
Ta 0.692 0.941 0.631
In 0.432 0.420 0.035
In 0.658 0.570 0.467
In 0.992 0.322 0.191
In 0.949 0.955 0.040
In 0.130 0.033 0.463
In 0.515 0.803 0.181
F 0.975 0.763 0.956
F 0.712 0.530 0.987
F 0.675 0.404 0.140
F 0.885 0.119 0.127
F 0.144 0.343 0.086
F 0.181 0.531 0.954
F 0.776 0.385 0.843
F 0.564 0.636 0.854
F 0.536 0.880 0.711
F 0.597 0.751 0.558
F 0.951 0.460 0.517
F 0.305 0.593 0.408
F 0.743 0.570 0.344
F 0.531 0.366 0.401
F 0.421 0.406 0.704
F 0.029 0.610 0.805
F 0.461 0.476 0.553
F 0.810 0.272 0.284
F 0.109 0.519 0.258
F 0.320 0.248 0.245
F 0.201 0.625 0.653
F 0.964 0.712 0.471
F 0.316 0.858 0.424
F 0.196 0.072 0.988
F 0.238 0.922 0.853
F 0.246 0.903 0.118
F 0.382 0.609 0.109
F 0.725 0.826 0.090
F 0.619 0.973 0.963
F 0.287 0.134 0.791
F 0.246 0.277 0.921
F 0.905 0.394 0.662
F 0.168 0.240 0.558
F 0.849 0.991 0.537
F 0.884 0.158 0.410
F 0.218 0.047 0.321
F 0.872 0.880 0.375
F 0.720 0.101 0.857
F 0.623 0.236 0.995
F 0.001 0.883 0.667
F 0.321 0.765 0.273
F 0.629 0.004 0.253
F 0.830 0.722 0.234
F 0.768 0.124 0.685
F 0.372 0.992 0.574
F 0.465 0.143 0.455
Zr has 7 or 8 F at 1.97–2.21 Å; Ta has 6 or 7 F at 1.83–2.09 Å; In has 6 or 7 F at 2.03–2.29 Å.
Volume 14.38 Å³/atom. Energy 0.0 meV/atom.
By those neighbours, no two Zr share an anion; no two Ta share an anion; the In polyhedra share corners with one another and form isolated groups and sheets. All the bonds between cations and anions together form sheets.

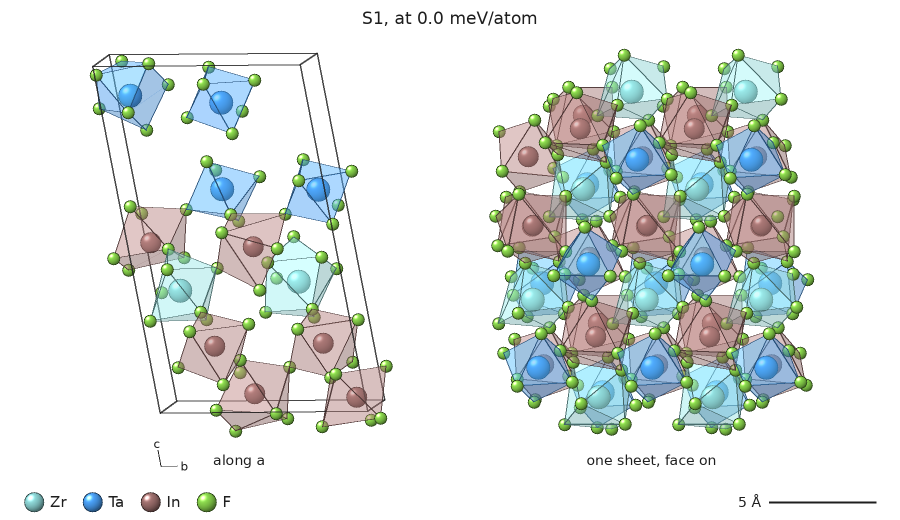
S1, at 0.0 meV/atom, seen along a (left) and as one sheet, face on (right), with its conventional cell outlined. Polyhedra are drawn round Zr, Ta and In.

S2, with 58 atoms in the cell that was calculated:
P1; a 5.360, b 9.737, c 16.404, α 80.0, β 80.8, γ 86.4
Zr 0.808 0.199 0.666
Zr 0.296 0.672 0.673
Ta 0.054 0.584 0.123
Ta 0.416 0.426 0.381
Ta 0.526 0.116 0.113
Ta 0.913 0.914 0.385
In 0.622 0.435 0.974
In 0.818 0.530 0.550
In 0.204 0.318 0.822
In 0.125 0.961 0.974
In 0.328 0.066 0.542
In 0.703 0.822 0.827
F 0.038 0.776 0.060
F 0.294 0.538 0.023
F 0.472 0.414 0.868
F 0.259 0.121 0.885
F 0.964 0.358 0.927
F 0.803 0.553 0.056
F 0.089 0.399 0.167
F 0.342 0.635 0.157
F 0.182 0.873 0.308
F 0.929 0.730 0.457
F 0.710 0.018 0.757
F 0.001 0.653 0.612
F 0.578 0.529 0.683
F 0.009 0.380 0.634
F 0.154 0.348 0.348
F 0.831 0.634 0.211
F 0.169 0.475 0.477
F 0.465 0.256 0.730
F 0.123 0.514 0.759
F 0.909 0.243 0.778
F 0.350 0.602 0.327
F 0.676 0.496 0.435
F 0.489 0.655 0.553
F 0.846 0.091 0.028
F 0.654 0.942 0.158
F 0.849 0.908 0.914
F 0.722 0.625 0.898
F 0.357 0.838 0.901
F 0.407 0.981 0.041
F 0.533 0.156 0.219
F 0.687 0.303 0.091
F 0.657 0.380 0.297
F 0.471 0.242 0.452
F 0.637 0.963 0.473
F 0.627 0.344 0.580
F 0.142 0.089 0.668
F 0.282 0.867 0.606
F 0.179 0.112 0.146
F 0.418 0.241 0.009
F 0.673 0.848 0.336
F 0.033 0.772 0.754
F 0.617 0.074 0.609
F 0.520 0.761 0.738
F 0.883 0.098 0.336
F 0.143 0.973 0.456
F 0.011 0.192 0.538
Zr has 7 or 8 F at 2.00–2.21 Å; Ta has 6 or 7 F at 1.83–2.10 Å; In has 6 to 8 F at 2.02–2.35 Å.
Volume 14.34 Å³/atom. Energy +1.0 meV/atom.
By those neighbours, no two Zr share an anion; no two Ta share an anion; the In polyhedra share corners with one another and form isolated groups and sheets. All the bonds between cations and anions together form sheets.

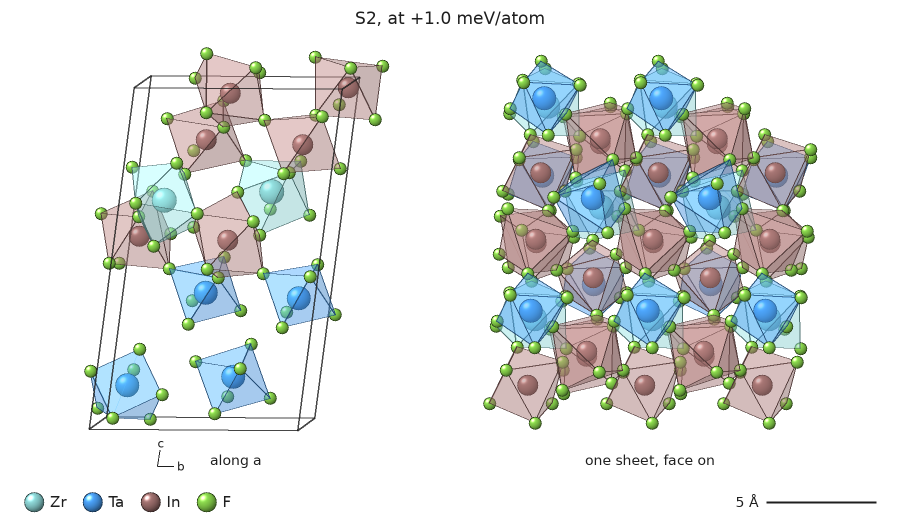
S2, at +1.0 meV/atom, seen along a (left) and as one sheet, face on (right), with its conventional cell outlined. Polyhedra are drawn round Zr, Ta and In.

S3, with 58 atoms in the cell that was calculated:
P1; a 5.370, b 9.738, c 16.452, α 79.3, β 81.0, γ 86.3
Zr 0.804 0.203 0.673
Zr 0.294 0.676 0.680
Ta 0.052 0.577 0.130
Ta 0.412 0.437 0.388
Ta 0.529 0.110 0.119
Ta 0.907 0.925 0.393
In 0.621 0.432 0.979
In 0.815 0.536 0.556
In 0.202 0.318 0.829
In 0.126 0.958 0.980
In 0.323 0.073 0.549
In 0.702 0.822 0.834
F 0.047 0.771 0.066
F 0.293 0.531 0.030
F 0.470 0.413 0.874
F 0.255 0.120 0.891
F 0.963 0.357 0.934
F 0.802 0.551 0.061
F 0.075 0.390 0.174
F 0.341 0.620 0.166
F 0.173 0.882 0.316
F 0.921 0.738 0.464
F 0.709 0.020 0.764
F 0.999 0.658 0.618
F 0.577 0.533 0.689
F 0.006 0.384 0.640
F 0.145 0.365 0.354
F 0.831 0.631 0.215
F 0.166 0.484 0.484
F 0.461 0.258 0.736
F 0.123 0.516 0.765
F 0.905 0.246 0.785
F 0.356 0.615 0.334
F 0.674 0.503 0.442
F 0.485 0.661 0.560
F 0.849 0.087 0.034
F 0.408 0.977 0.047
F 0.850 0.904 0.921
F 0.719 0.623 0.904
F 0.357 0.837 0.907
F 0.183 0.107 0.152
F 0.655 0.936 0.163
F 0.541 0.149 0.224
F 0.647 0.386 0.305
F 0.461 0.251 0.460
F 0.633 0.972 0.481
F 0.622 0.350 0.587
F 0.137 0.093 0.675
F 0.280 0.872 0.613
F 0.420 0.237 0.015
F 0.688 0.299 0.096
F 0.665 0.862 0.343
F 0.032 0.774 0.761
F 0.612 0.079 0.617
F 0.518 0.763 0.744
F 0.883 0.109 0.344
F 0.139 0.980 0.464
F 0.005 0.198 0.545
Zr has 7 or 8 F at 2.00–2.21 Å; Ta has 6 or 7 F at 1.82–2.10 Å; In has 6 to 8 F at 2.02–2.35 Å.
Volume 14.39 Å³/atom. Energy +1.0 meV/atom.
By those neighbours, no two Zr share an anion; no two Ta share an anion; the In polyhedra share corners with one another and form isolated groups and sheets. All the bonds between cations and anions together form sheets.

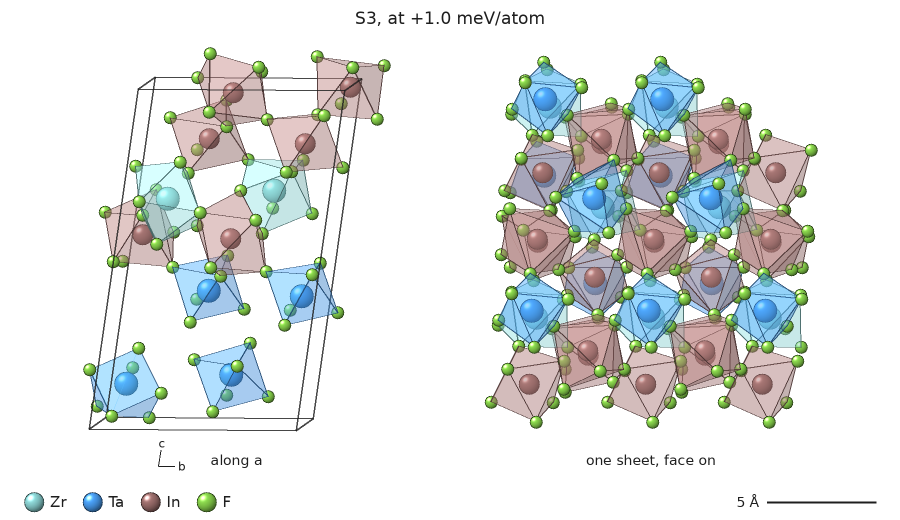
S3, at +1.0 meV/atom, seen along a (left) and as one sheet, face on (right), with its conventional cell outlined. Polyhedra are drawn round Zr, Ta and In.

S4, with 58 atoms in the cell that was calculated:
P1; a 5.404, b 9.773, c 16.565, α 77.8, β 81.2, γ 85.9
Zr 0.792 0.174 0.668
Zr 0.282 0.708 0.661
Ta 0.036 0.568 0.116
Ta 0.399 0.441 0.388
Ta 0.540 0.084 0.101
Ta 0.905 0.948 0.376
In 0.616 0.418 0.972
In 0.796 0.578 0.540
In 0.205 0.325 0.814
In 0.111 0.950 0.960
In 0.314 0.040 0.544
In 0.677 0.803 0.822
F 0.022 0.757 0.042
F 0.284 0.519 0.021
F 0.473 0.401 0.866
F 0.247 0.121 0.876
F 0.951 0.348 0.916
F 0.783 0.533 0.051
F 0.049 0.383 0.165
F 0.311 0.619 0.154
F 0.135 0.889 0.296
F 0.936 0.759 0.450
F 0.558 0.473 0.484
F 0.094 0.597 0.598
F 0.601 0.581 0.663
F 0.847 0.372 0.605
F 0.237 0.401 0.307
F 0.805 0.623 0.197
F 0.077 0.484 0.456
F 0.477 0.274 0.723
F 0.163 0.523 0.747
F 0.934 0.253 0.758
F 0.412 0.630 0.346
F 0.491 0.715 0.536
F 0.101 0.863 0.581
F 0.777 0.057 0.996
F 0.580 0.889 0.125
F 0.947 0.882 0.874
F 0.719 0.609 0.896
F 0.436 0.847 0.923
F 0.248 0.005 0.057
F 0.775 0.061 0.174
F 0.721 0.269 0.076
F 0.717 0.402 0.339
F 0.374 0.247 0.450
F 0.660 0.996 0.471
F 0.517 0.161 0.597
F 0.099 0.052 0.682
F 0.492 0.885 0.631
F 0.293 0.129 0.180
F 0.394 0.234 0.012
F 0.633 0.887 0.341
F 0.943 0.762 0.728
F 0.636 0.007 0.754
F 0.392 0.735 0.774
F 0.872 0.132 0.323
F 0.169 0.002 0.432
F 0.975 0.152 0.550
Zr has 7 or 8 F at 1.99–2.20 Å; Ta has 6 or 7 F at 1.82–2.09 Å; In has 6 to 8 F at 2.03–2.42 Å.
Volume 14.56 Å³/atom. Energy +1.2 meV/atom.
By those neighbours, no two Zr share an anion; no two Ta share an anion; the In polyhedra share corners with one another and form isolated groups and sheets. All the bonds between cations and anions together form sheets.

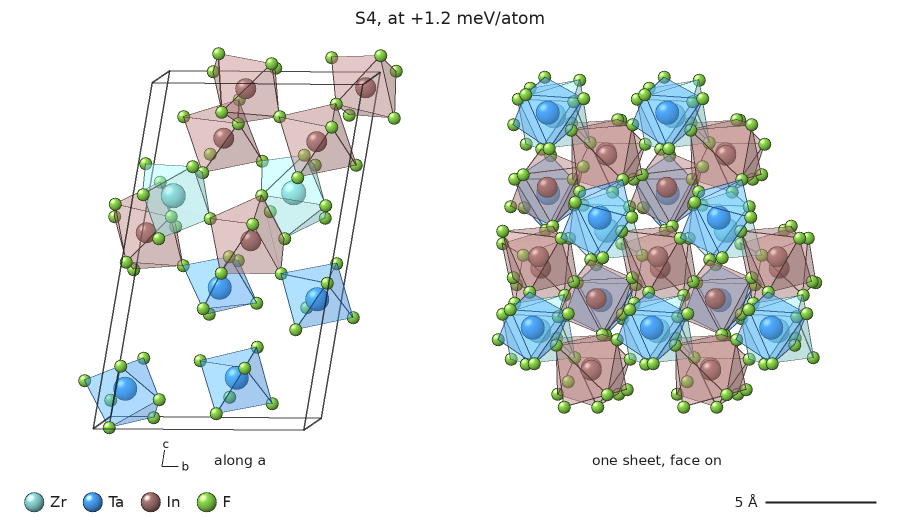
S4, at +1.2 meV/atom, seen along a (left) and as one sheet, face on (right), with its conventional cell outlined. Polyhedra are drawn round Zr, Ta and In.

S5, with 58 atoms in the cell that was calculated:
P1; a 5.348, b 9.751, c 16.421, α 87.8, β 86.0, γ 86.5
Zr 0.258 0.823 0.669
Zr 0.770 0.348 0.676
Ta 0.725 0.282 0.120
Ta 0.843 0.691 0.391
Ta 0.242 0.754 0.105
Ta 0.330 0.202 0.397
In 0.245 0.481 0.970
In 0.329 0.532 0.556
In 0.761 0.650 0.822
In 0.738 0.958 0.969
In 0.821 0.995 0.548
In 0.259 0.146 0.826
F 0.762 0.115 0.053
F 0.534 0.367 0.026
F 0.467 0.536 0.867
F 0.663 0.826 0.883
F 0.936 0.575 0.924
F 0.012 0.335 0.049
F 0.683 0.449 0.167
F 0.421 0.219 0.160
F 0.042 0.257 0.348
F 0.299 0.361 0.467
F 0.304 0.974 0.756
F 0.109 0.383 0.616
F 0.480 0.487 0.686
F 0.083 0.649 0.640
F 0.130 0.782 0.365
F 0.916 0.195 0.196
F 0.024 0.605 0.485
F 0.561 0.744 0.732
F 0.887 0.476 0.760
F 0.082 0.744 0.779
F 0.934 0.532 0.337
F 0.545 0.607 0.444
F 0.665 0.413 0.559
F 0.416 0.912 0.037
F 0.977 0.811 0.023
F 0.055 0.030 0.910
F 0.193 0.317 0.896
F 0.556 0.105 0.898
F 0.096 0.914 0.150
F 0.148 0.679 0.207
F 0.417 0.666 0.003
F 0.661 0.770 0.309
F 0.734 0.851 0.461
F 0.598 0.128 0.468
F 0.500 0.707 0.586
F 0.925 0.936 0.671
F 0.797 0.176 0.610
F 0.565 0.737 0.139
F 0.096 0.575 0.082
F 0.542 0.300 0.327
F 0.984 0.218 0.752
F 0.478 0.968 0.609
F 0.506 0.241 0.743
F 0.387 0.042 0.341
F 0.104 0.109 0.480
F 0.130 0.860 0.547
Zr has 7 or 8 F at 2.00–2.18 Å; Ta has 6 or 7 F at 1.82–2.10 Å; In has 6 to 8 F at 2.02–2.35 Å.
Volume 14.69 Å³/atom. Energy +1.3 meV/atom.
By those neighbours, no two Zr share an anion; no two Ta share an anion; the In polyhedra share corners with one another and form isolated groups and sheets. All the bonds between cations and anions together form sheets.

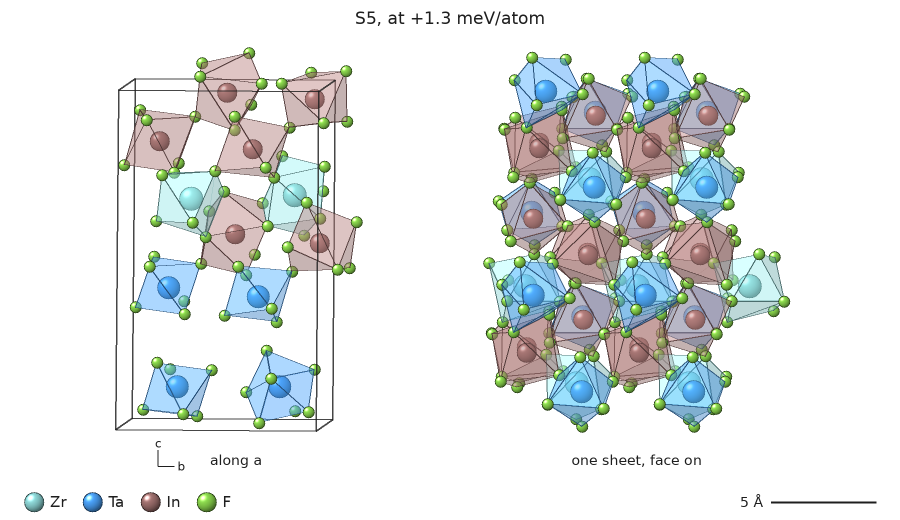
S5, at +1.3 meV/atom, seen along a (left) and as one sheet, face on (right), with its conventional cell outlined. Polyhedra are drawn round Zr, Ta and In.

S6, with 58 atoms in the cell that was calculated:
P1; a 5.378, b 9.871, c 16.050, α 82.8, β 82.6, γ 87.2
Zr 0.788 0.186 0.671
Zr 0.302 0.657 0.674
Ta 0.144 0.608 0.116
Ta 0.387 0.383 0.381
Ta 0.601 0.120 0.116
Ta 0.867 0.875 0.387
In 0.627 0.478 0.978
In 0.810 0.501 0.551
In 0.195 0.320 0.832
In 0.170 0.957 0.972
In 0.291 0.041 0.545
In 0.733 0.824 0.823
F 0.032 0.790 0.047
F 0.318 0.619 0.992
F 0.457 0.421 0.881
F 0.264 0.141 0.908
F 0.941 0.370 0.932
F 0.886 0.539 0.056
F 0.064 0.463 0.199
F 0.411 0.706 0.137
F 0.147 0.833 0.316
F 0.891 0.700 0.457
F 0.677 0.014 0.761
F 0.023 0.626 0.604
F 0.602 0.534 0.688
F 0.996 0.359 0.639
F 0.118 0.299 0.352
F 0.933 0.700 0.193
F 0.148 0.446 0.476
F 0.463 0.254 0.741
F 0.139 0.505 0.759
F 0.920 0.228 0.784
F 0.335 0.551 0.322
F 0.653 0.453 0.436
F 0.483 0.622 0.554
F 0.426 0.461 0.101
F 0.854 0.226 0.135
F 0.029 0.900 0.871
F 0.775 0.638 0.893
F 0.513 0.879 0.929
F 0.833 0.051 0.020
F 0.700 0.964 0.179
F 0.356 0.177 0.195
F 0.617 0.322 0.299
F 0.437 0.210 0.457
F 0.594 0.939 0.470
F 0.601 0.328 0.588
F 0.101 0.060 0.671
F 0.324 0.845 0.607
F 0.343 0.019 0.072
F 0.530 0.260 0.024
F 0.632 0.801 0.335
F 0.990 0.760 0.730
F 0.581 0.067 0.611
F 0.455 0.750 0.763
F 0.843 0.050 0.331
F 0.087 0.941 0.465
F 0.983 0.172 0.542
Zr has 7 or 8 F at 1.99–2.21 Å; Ta has 6 or 7 F at 1.83–2.09 Å; In has 6 to 8 F at 2.02–2.40 Å.
Volume 14.45 Å³/atom. Energy +1.7 meV/atom.
By those neighbours, no two Zr share an anion; no two Ta share an anion; the In polyhedra share corners with one another and form isolated groups and sheets. All the bonds between cations and anions together form sheets.

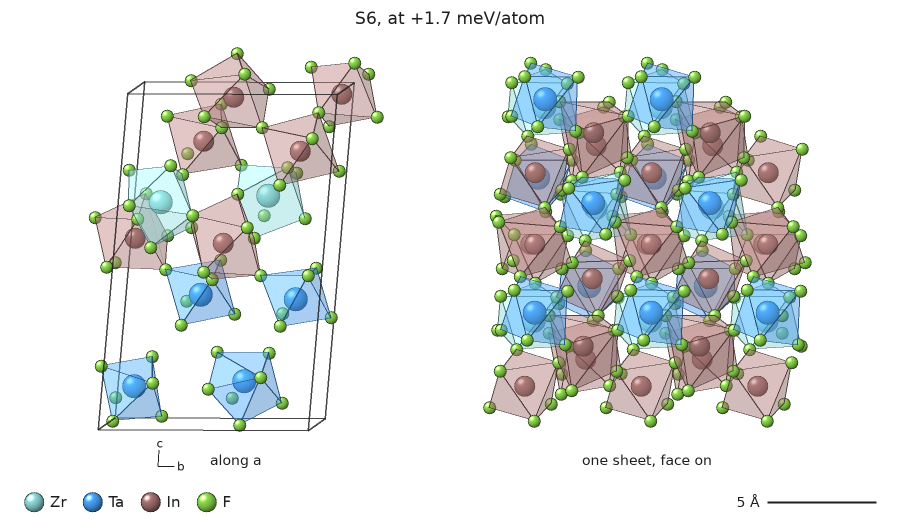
S6, at +1.7 meV/atom, seen along a (left) and as one sheet, face on (right), with its conventional cell outlined. Polyhedra are drawn round Zr, Ta and In.

S7, with 58 atoms in the cell that was calculated:
P1; a 5.407, b 9.772, c 16.547, α 101.5, β 98.2, γ 93.5
Zr 0.524 0.189 0.332
Zr 0.028 0.718 0.338
Ta 0.881 0.558 0.885
Ta 0.182 0.452 0.616
Ta 0.431 0.045 0.895
Ta 0.680 0.963 0.622
In 0.429 0.431 0.033
In 0.626 0.593 0.460
In 0.985 0.326 0.186
In 0.913 0.952 0.034
In 0.121 0.056 0.454
In 0.486 0.817 0.179
F 0.984 0.735 0.965
F 0.620 0.543 0.959
F 0.698 0.282 0.249
F 0.976 0.116 0.138
F 0.768 0.395 0.091
F 0.086 0.475 0.972
F 0.762 0.377 0.834
F 0.687 0.640 0.812
F 0.507 0.909 0.700
F 0.565 0.776 0.546
F 0.900 0.513 0.545
F 0.275 0.597 0.394
F 0.695 0.606 0.336
F 0.625 0.388 0.401
F 0.446 0.382 0.672
F 0.170 0.566 0.840
F 0.390 0.495 0.533
F 0.242 0.293 0.284
F 0.035 0.531 0.247
F 0.266 0.335 0.114
F 0.265 0.635 0.672
F 0.947 0.720 0.464
F 0.288 0.870 0.421
F 0.188 0.037 0.978
F 0.249 0.874 0.845
F 0.171 0.878 0.116
F 0.402 0.614 0.113
F 0.642 0.852 0.079
F 0.661 0.894 0.920
F 0.231 0.103 0.810
F 0.393 0.256 0.941
F 0.954 0.414 0.683
F 0.102 0.264 0.542
F 0.845 0.011 0.529
F 0.872 0.169 0.391
F 0.229 0.049 0.321
F 0.854 0.899 0.372
F 0.705 0.094 0.848
F 0.658 0.109 0.007
F 0.968 0.885 0.655
F 0.306 0.766 0.271
F 0.595 0.022 0.243
F 0.822 0.755 0.228
F 0.781 0.141 0.682
F 0.374 0.028 0.567
F 0.446 0.180 0.451
Zr has 7 or 8 F at 2.00–2.18 Å; Ta has 6 or 7 F at 1.82–2.08 Å; In has 6 to 8 F at 2.02–2.34 Å.
Volume 14.56 Å³/atom. Energy +1.7 meV/atom.
By those neighbours, no two Zr share an anion; no two Ta share an anion; the In polyhedra share corners with one another and form isolated groups and sheets. All the bonds between cations and anions together form sheets.

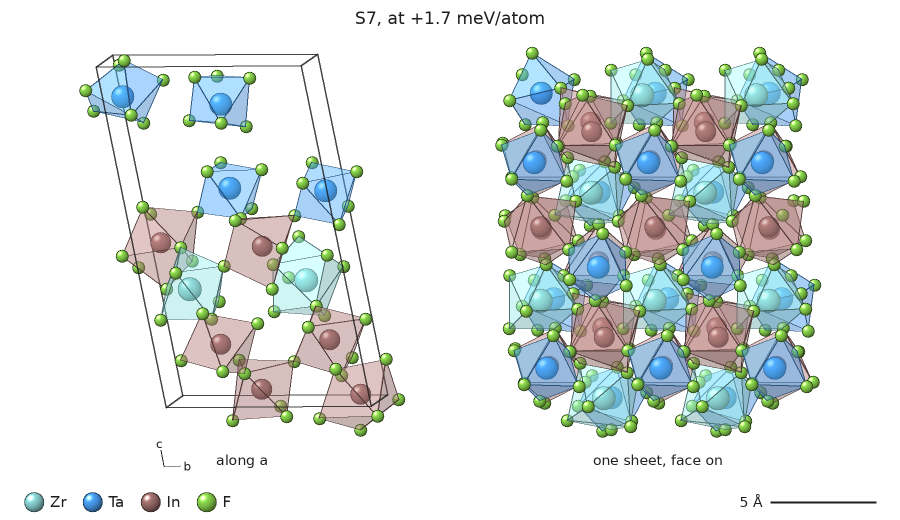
S7, at +1.7 meV/atom, seen along a (left) and as one sheet, face on (right), with its conventional cell outlined. Polyhedra are drawn round Zr, Ta and In.

S8, with 58 atoms in the cell that was calculated:
P1; a 5.295, b 9.692, c 16.424, α 80.2, β 80.9, γ 87.8
Zr 0.812 0.196 0.665
Zr 0.266 0.666 0.681
Ta 0.077 0.603 0.122
Ta 0.426 0.412 0.376
Ta 0.524 0.120 0.115
Ta 0.909 0.907 0.382
In 0.637 0.438 0.976
In 0.834 0.524 0.541
In 0.220 0.337 0.813
In 0.124 0.977 0.969
In 0.327 0.058 0.541
In 0.695 0.823 0.829
F 0.029 0.788 0.054
F 0.312 0.548 0.024
F 0.471 0.424 0.872
F 0.267 0.141 0.883
F 0.968 0.360 0.923
F 0.819 0.553 0.060
F 0.136 0.423 0.173
F 0.362 0.679 0.147
F 0.184 0.862 0.308
F 0.931 0.722 0.457
F 0.707 0.014 0.753
F 0.973 0.650 0.615
F 0.478 0.496 0.711
F 0.013 0.384 0.632
F 0.162 0.319 0.350
F 0.850 0.645 0.211
F 0.184 0.470 0.471
F 0.462 0.238 0.729
F 0.040 0.525 0.769
F 0.922 0.243 0.774
F 0.342 0.581 0.317
F 0.681 0.493 0.429
F 0.493 0.630 0.569
F 0.844 0.097 0.029
F 0.648 0.947 0.159
F 0.838 0.927 0.910
F 0.732 0.636 0.905
F 0.342 0.847 0.897
F 0.403 0.988 0.041
F 0.524 0.159 0.222
F 0.702 0.304 0.094
F 0.678 0.373 0.293
F 0.490 0.233 0.450
F 0.632 0.954 0.470
F 0.627 0.342 0.580
F 0.141 0.080 0.665
F 0.285 0.855 0.603
F 0.171 0.112 0.148
F 0.413 0.250 0.014
F 0.668 0.828 0.337
F 0.039 0.786 0.756
F 0.628 0.069 0.604
F 0.528 0.747 0.738
F 0.880 0.087 0.328
F 0.137 0.971 0.453
F 0.025 0.195 0.536
Zr has 7 or 8 F at 1.99–2.23 Å; Ta has 6 or 7 F at 1.82–2.10 Å; In has 6 or 7 F at 2.01–2.37 Å.
Volume 14.14 Å³/atom. Energy +2.0 meV/atom.
By those neighbours, no two Zr share an anion; no two Ta share an anion; the In polyhedra share corners with one another and form isolated groups and sheets. All the bonds between cations and anions together form sheets.

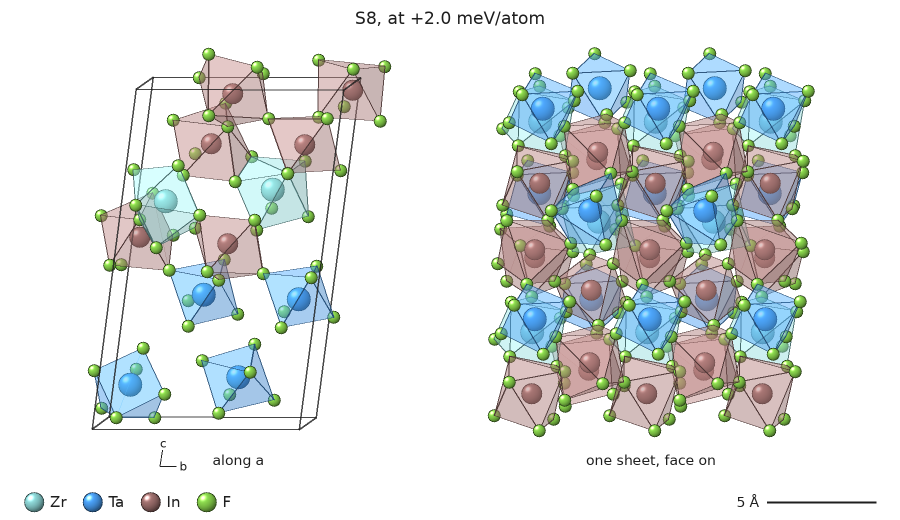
S8, at +2.0 meV/atom, seen along a (left) and as one sheet, face on (right), with its conventional cell outlined. Polyhedra are drawn round Zr, Ta and In.

S9, with 58 atoms in the cell that was calculated:
P1; a 5.399, b 9.716, c 16.383, α 81.3, β 81.2, γ 85.9
Zr 0.797 0.176 0.673
Zr 0.286 0.706 0.663
Ta 0.984 0.590 0.112
Ta 0.389 0.407 0.386
Ta 0.538 0.089 0.118
Ta 0.912 0.920 0.379
In 0.634 0.471 0.977
In 0.805 0.566 0.541
In 0.205 0.337 0.824
In 0.113 0.957 0.965
In 0.317 0.032 0.547
In 0.678 0.815 0.820
F 0.059 0.795 0.062
F 0.305 0.574 0.030
F 0.372 0.401 0.914
F 0.210 0.131 0.884
F 0.876 0.348 0.904
F 0.808 0.648 0.010
F 0.141 0.438 0.169
F 0.033 0.677 0.201
F 0.162 0.870 0.299
F 0.951 0.739 0.453
F 0.625 0.470 0.454
F 0.090 0.579 0.609
F 0.616 0.595 0.666
F 0.768 0.368 0.605
F 0.147 0.334 0.341
F 0.653 0.575 0.162
F 0.120 0.461 0.475
F 0.529 0.278 0.752
F 0.198 0.531 0.757
F 0.013 0.275 0.736
F 0.351 0.588 0.335
F 0.484 0.688 0.536
F 0.111 0.852 0.578
F 0.771 0.051 0.013
F 0.567 0.900 0.151
F 0.951 0.882 0.878
F 0.693 0.610 0.869
F 0.448 0.863 0.926
F 0.276 0.051 0.052
F 0.823 0.129 0.156
F 0.890 0.417 0.062
F 0.651 0.360 0.309
F 0.417 0.227 0.459
F 0.660 0.974 0.473
F 0.507 0.150 0.612
F 0.086 0.037 0.683
F 0.503 0.879 0.628
F 0.316 0.131 0.207
F 0.505 0.276 0.057
F 0.661 0.841 0.341
F 0.938 0.763 0.725
F 0.640 0.018 0.760
F 0.370 0.766 0.773
F 0.846 0.094 0.324
F 0.167 0.993 0.434
F 0.987 0.156 0.554
Zr has 7 or 8 F at 2.00–2.22 Å; Ta has 6 or 7 F at 1.82–2.10 Å; In has 6 to 8 F at 2.02–2.39 Å.
Volume 14.46 Å³/atom. Energy +2.1 meV/atom.
By those neighbours, no two Zr share an anion; no two Ta share an anion; the In polyhedra share corners with one another and form isolated groups and sheets. All the bonds between cations and anions together form sheets.

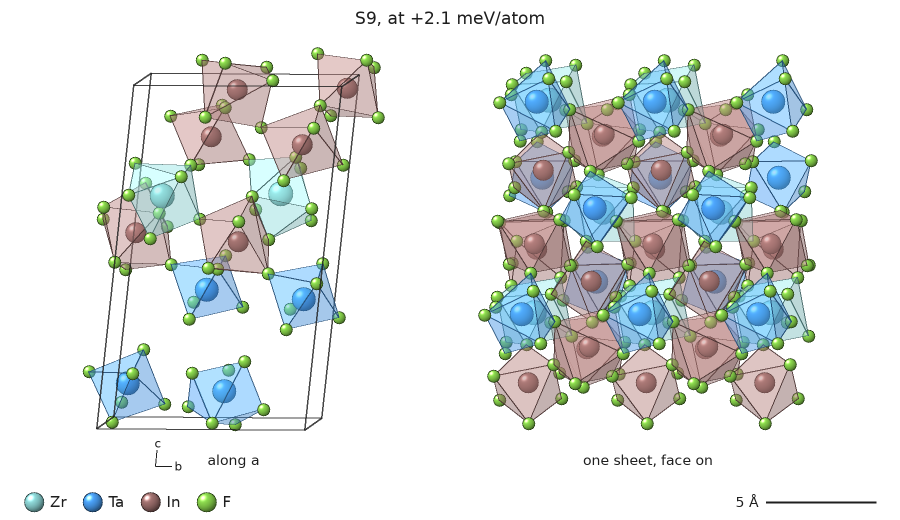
S9, at +2.1 meV/atom, seen along a (left) and as one sheet, face on (right), with its conventional cell outlined. Polyhedra are drawn round Zr, Ta and In.

S10, with 58 atoms in the cell that was calculated:
P1; a 5.396, b 9.584, c 16.432, α 97.4, β 98.8, γ 92.2
Zr 0.543 0.171 0.334
Zr 0.022 0.691 0.328
Ta 0.836 0.590 0.878
Ta 0.215 0.429 0.621
Ta 0.354 0.119 0.887
Ta 0.687 0.926 0.617
In 0.413 0.435 0.027
In 0.649 0.553 0.458
In 0.988 0.324 0.183
In 0.892 0.967 0.026
In 0.089 0.070 0.449
In 0.454 0.818 0.167
F 0.883 0.785 0.937
F 0.682 0.544 0.977
F 0.670 0.413 0.131
F 0.893 0.124 0.120
F 0.123 0.358 0.076
F 0.148 0.566 0.950
F 0.792 0.401 0.841
F 0.516 0.632 0.835
F 0.546 0.872 0.704
F 0.629 0.729 0.555
F 0.507 0.021 0.225
F 0.322 0.625 0.401
F 0.843 0.512 0.354
F 0.472 0.370 0.388
F 0.445 0.374 0.702
F 0.988 0.639 0.793
F 0.464 0.458 0.546
F 0.800 0.255 0.270
F 0.097 0.529 0.241
F 0.330 0.269 0.236
F 0.274 0.618 0.659
F 0.975 0.493 0.527
F 0.823 0.735 0.426
F 0.107 0.099 0.968
F 0.200 0.943 0.845
F 0.226 0.897 0.075
F 0.373 0.621 0.103
F 0.742 0.838 0.100
F 0.544 0.982 0.961
F 0.220 0.162 0.783
F 0.240 0.317 0.909
F 0.935 0.404 0.669
F 0.165 0.238 0.562
F 0.859 0.986 0.526
F 0.873 0.239 0.424
F 0.182 0.097 0.325
F 0.182 0.873 0.395
F 0.661 0.116 0.850
F 0.565 0.236 0.992
F 0.002 0.872 0.658
F 0.186 0.788 0.242
F 0.746 0.000 0.363
F 0.700 0.730 0.256
F 0.730 0.113 0.663
F 0.372 0.958 0.552
F 0.456 0.143 0.454
Zr has 7 or 8 F at 2.03–2.17 Å; Ta has 6 or 7 F at 1.82–2.10 Å; In has 6 to 8 F at 2.02–2.47 Å.
Volume 14.33 Å³/atom. Energy +2.2 meV/atom.
By those neighbours, no two Zr share an anion; no two Ta share an anion; the In polyhedra share corners with one another and form isolated groups and sheets. All the bonds between cations and anions together form sheets.

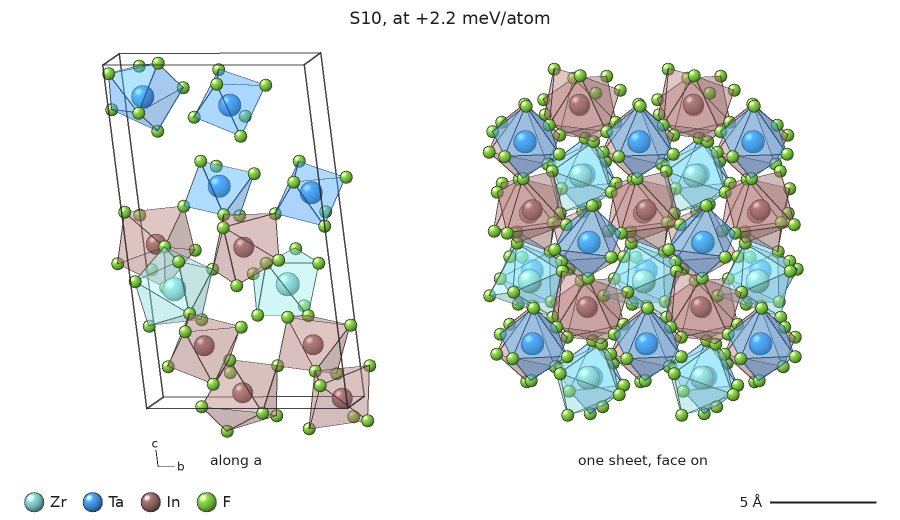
S10, at +2.2 meV/atom, seen along a (left) and as one sheet, face on (right), with its conventional cell outlined. Polyhedra are drawn round Zr, Ta and In.

S11, with 58 atoms in the cell that was calculated:
P1; a 5.375, b 9.777, c 16.183, α 99.2, β 99.4, γ 91.0
Zr 0.997 0.341 0.199
Zr 0.487 0.187 0.325
Ta 0.813 0.599 0.879
Ta 0.216 0.412 0.620
Ta 0.365 0.111 0.886
Ta 0.703 0.925 0.622
In 0.398 0.429 0.025
In 0.644 0.551 0.468
In 0.915 0.976 0.036
In 0.118 0.054 0.454
In 0.478 0.813 0.174
In 0.059 0.672 0.318
F 0.914 0.781 0.951
F 0.672 0.530 0.974
F 0.683 0.407 0.128
F 0.872 0.151 0.118
F 0.123 0.357 0.081
F 0.128 0.546 0.942
F 0.719 0.423 0.821
F 0.502 0.671 0.854
F 0.515 0.879 0.699
F 0.600 0.742 0.547
F 0.175 0.067 0.324
F 0.407 0.623 0.378
F 0.841 0.488 0.283
F 0.690 0.359 0.406
F 0.506 0.319 0.642
F 0.953 0.648 0.792
F 0.348 0.469 0.520
F 0.309 0.216 0.202
F 0.203 0.520 0.220
F 0.227 0.343 0.327
F 0.353 0.582 0.676
F 0.901 0.497 0.572
F 0.946 0.638 0.435
F 0.130 0.090 0.972
F 0.211 0.938 0.843
F 0.253 0.915 0.089
F 0.398 0.626 0.094
F 0.759 0.852 0.107
F 0.568 0.984 0.963
F 0.251 0.147 0.778
F 0.211 0.297 0.907
F 0.070 0.377 0.709
F 0.061 0.242 0.546
F 0.879 0.965 0.529
F 0.779 0.235 0.264
F 0.401 0.194 0.453
F 0.156 0.856 0.404
F 0.677 0.107 0.851
F 0.571 0.239 0.988
F 0.989 0.842 0.664
F 0.183 0.786 0.235
F 0.546 0.006 0.248
F 0.717 0.746 0.270
F 0.792 0.101 0.677
F 0.403 0.993 0.555
F 0.767 0.091 0.397
Zr has 8 F at 2.01–2.23 Å; Ta has 6 or 7 F at 1.82–2.09 Å; In has 6 or 7 F at 2.00–2.27 Å.
Volume 14.27 Å³/atom. Energy +2.2 meV/atom.
By those neighbours, the Zr polyhedra share corners and edges with one another and form chains; no two Ta share an anion; the In polyhedra share corners with one another and form chains. All the bonds between cations and anions together form sheets.

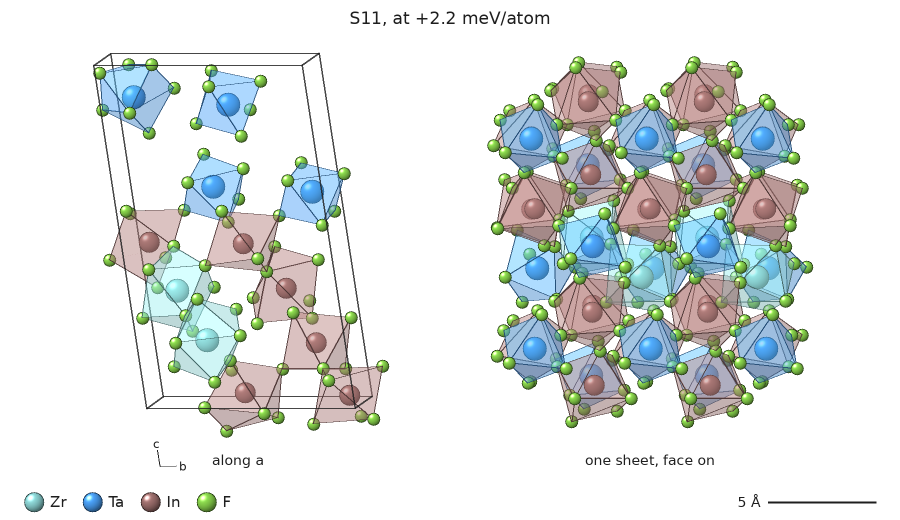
S11, at +2.2 meV/atom, seen along a (left) and as one sheet, face on (right), with its conventional cell outlined. Polyhedra are drawn round Zr, Ta and In.

S12, with 58 atoms in the cell that was calculated:
P1; a 5.414, b 9.776, c 16.065, α 84.1, β 86.5, γ 86.0
Zr 0.769 0.208 0.664
Zr 0.281 0.678 0.675
Ta 0.140 0.635 0.122
Ta 0.316 0.399 0.381
Ta 0.610 0.129 0.116
Ta 0.799 0.891 0.387
In 0.675 0.488 0.968
In 0.768 0.525 0.549
In 0.204 0.331 0.823
In 0.205 0.999 0.982
In 0.252 0.058 0.543
In 0.733 0.852 0.826
F 0.080 0.812 0.055
F 0.355 0.590 0.019
F 0.485 0.411 0.880
F 0.266 0.136 0.878
F 0.993 0.386 0.927
F 0.872 0.578 0.055
F 0.197 0.452 0.161
F 0.415 0.694 0.164
F 0.078 0.846 0.322
F 0.824 0.713 0.457
F 0.696 0.038 0.756
F 0.982 0.651 0.608
F 0.583 0.550 0.687
F 0.972 0.380 0.633
F 0.050 0.319 0.345
F 0.910 0.678 0.205
F 0.092 0.464 0.475
F 0.443 0.272 0.728
F 0.146 0.526 0.760
F 0.892 0.265 0.777
F 0.245 0.569 0.324
F 0.587 0.474 0.435
F 0.435 0.642 0.555
F 0.859 0.096 0.019
F 0.773 0.974 0.170
F 0.983 0.918 0.900
F 0.763 0.654 0.888
F 0.474 0.881 0.922
F 0.452 0.956 0.080
F 0.357 0.149 0.195
F 0.832 0.215 0.173
F 0.539 0.341 0.300
F 0.376 0.225 0.455
F 0.526 0.947 0.467
F 0.571 0.350 0.581
F 0.096 0.092 0.667
F 0.277 0.866 0.609
F 0.345 0.177 0.029
F 0.624 0.332 0.060
F 0.578 0.818 0.325
F 0.999 0.784 0.741
F 0.562 0.082 0.606
F 0.471 0.777 0.755
F 0.762 0.070 0.340
F 0.021 0.952 0.469
F 0.940 0.189 0.538
Zr has 7 or 8 F at 2.00–2.20 Å; Ta has 6 or 7 F at 1.82–2.10 Å; In has 6 to 8 F at 2.03–2.40 Å.
Volume 14.53 Å³/atom. Energy +2.2 meV/atom.
By those neighbours, no two Zr share an anion; no two Ta share an anion; the In polyhedra share corners with one another and form isolated groups and sheets. All the bonds between cations and anions together form sheets.

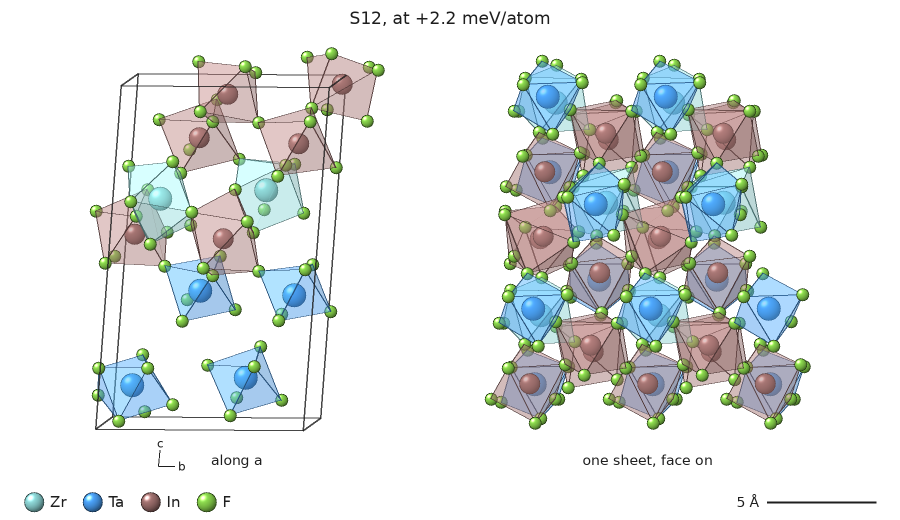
S12, at +2.2 meV/atom, seen along a (left) and as one sheet, face on (right), with its conventional cell outlined. Polyhedra are drawn round Zr, Ta and In.

S13, with 58 atoms in the cell that was calculated:
P1; a 5.413, b 9.863, c 15.949, α 82.6, β 84.1, γ 87.1
Zr 0.778 0.194 0.669
Zr 0.284 0.667 0.673
Ta 0.101 0.612 0.126
Ta 0.348 0.396 0.381
Ta 0.635 0.148 0.103
Ta 0.833 0.891 0.384
In 0.642 0.462 0.976
In 0.781 0.514 0.550
In 0.199 0.326 0.827
In 0.179 0.970 0.975
In 0.272 0.052 0.543
In 0.727 0.828 0.826
F 0.084 0.797 0.061
F 0.315 0.563 0.021
F 0.463 0.432 0.872
F 0.260 0.137 0.892
F 0.975 0.375 0.933
F 0.843 0.580 0.054
F 0.121 0.432 0.171
F 0.393 0.663 0.160
F 0.097 0.845 0.311
F 0.857 0.714 0.455
F 0.690 0.020 0.762
F 0.000 0.638 0.603
F 0.584 0.541 0.686
F 0.979 0.369 0.636
F 0.091 0.309 0.346
F 0.881 0.666 0.211
F 0.111 0.455 0.475
F 0.454 0.259 0.736
F 0.129 0.513 0.756
F 0.904 0.244 0.782
F 0.268 0.564 0.323
F 0.611 0.472 0.435
F 0.457 0.636 0.553
F 0.613 0.360 0.101
F 0.958 0.197 0.110
F 0.022 0.881 0.885
F 0.743 0.635 0.894
F 0.497 0.872 0.930
F 0.830 0.046 0.009
F 0.727 0.983 0.166
F 0.410 0.172 0.195
F 0.584 0.351 0.297
F 0.408 0.223 0.455
F 0.570 0.951 0.470
F 0.586 0.336 0.584
F 0.099 0.076 0.670
F 0.290 0.856 0.606
F 0.369 0.030 0.069
F 0.542 0.242 0.992
F 0.590 0.824 0.331
F 0.983 0.766 0.734
F 0.568 0.073 0.611
F 0.455 0.761 0.758
F 0.809 0.069 0.332
F 0.067 0.952 0.461
F 0.960 0.178 0.540
Zr has 7 or 8 F at 2.00–2.21 Å; Ta has 6 or 7 F at 1.83–2.09 Å; In has 6 to 8 F at 2.02–2.35 Å.
Volume 14.47 Å³/atom. Energy +2.2 meV/atom.
By those neighbours, no two Zr share an anion; no two Ta share an anion; the In polyhedra share corners with one another and form isolated groups and sheets. All the bonds between cations and anions together form sheets.

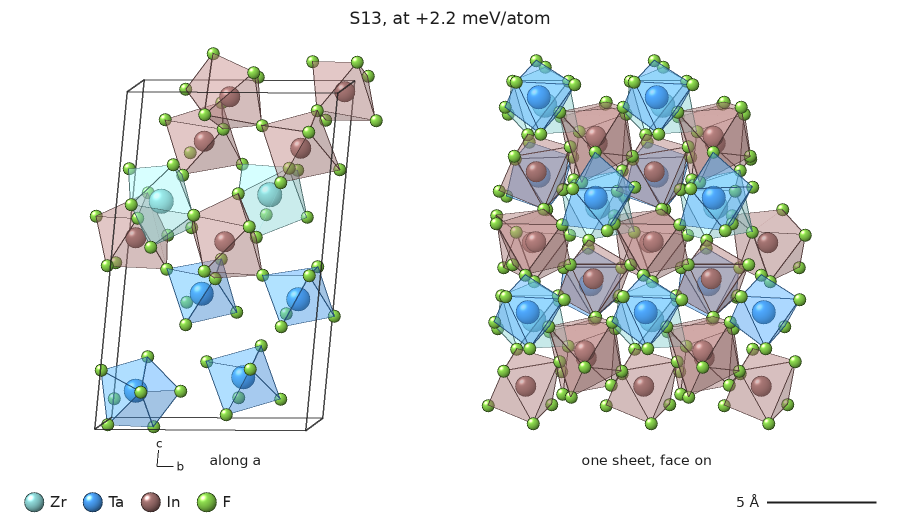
S13, at +2.2 meV/atom, seen along a (left) and as one sheet, face on (right), with its conventional cell outlined. Polyhedra are drawn round Zr, Ta and In.

S14, with 58 atoms in the cell that was calculated:
P1; a 5.304, b 9.690, c 16.493, α 89.1, β 86.2, γ 87.5
Zr 0.255 0.821 0.669
Zr 0.783 0.347 0.685
Ta 0.705 0.279 0.118
Ta 0.828 0.689 0.388
Ta 0.231 0.760 0.106
Ta 0.334 0.193 0.396
In 0.229 0.483 0.971
In 0.307 0.532 0.549
In 0.752 0.636 0.813
In 0.731 0.951 0.965
In 0.821 0.994 0.549
In 0.255 0.145 0.827
F 0.757 0.114 0.048
F 0.511 0.364 0.027
F 0.476 0.524 0.873
F 0.653 0.811 0.882
F 0.941 0.582 0.918
F 0.994 0.339 0.050
F 0.652 0.446 0.168
F 0.405 0.206 0.158
F 0.037 0.246 0.351
F 0.298 0.356 0.468
F 0.304 0.978 0.753
F 0.117 0.380 0.618
F 0.555 0.509 0.716
F 0.077 0.641 0.640
F 0.124 0.778 0.367
F 0.900 0.200 0.195
F 0.999 0.597 0.482
F 0.566 0.762 0.731
F 0.959 0.460 0.768
F 0.074 0.744 0.775
F 0.914 0.529 0.333
F 0.527 0.602 0.441
F 0.631 0.420 0.577
F 0.409 0.914 0.035
F 0.967 0.813 0.025
F 0.057 0.019 0.908
F 0.177 0.310 0.901
F 0.563 0.101 0.894
F 0.093 0.924 0.151
F 0.132 0.689 0.208
F 0.412 0.665 0.007
F 0.647 0.769 0.308
F 0.723 0.848 0.460
F 0.604 0.126 0.466
F 0.495 0.700 0.588
F 0.928 0.941 0.669
F 0.798 0.181 0.609
F 0.555 0.748 0.141
F 0.074 0.581 0.083
F 0.540 0.296 0.327
F 0.961 0.202 0.756
F 0.472 0.967 0.606
F 0.482 0.251 0.741
F 0.388 0.034 0.338
F 0.112 0.099 0.480
F 0.118 0.849 0.547
Zr has 7 or 8 F at 1.99–2.20 Å; Ta has 6 or 7 F at 1.82–2.10 Å; In has 6 or 7 F at 2.01–2.35 Å.
Volume 14.57 Å³/atom. Energy +2.2 meV/atom.
By those neighbours, no two Zr share an anion; no two Ta share an anion; the In polyhedra share corners with one another and form isolated groups and sheets. All the bonds between cations and anions together form sheets.

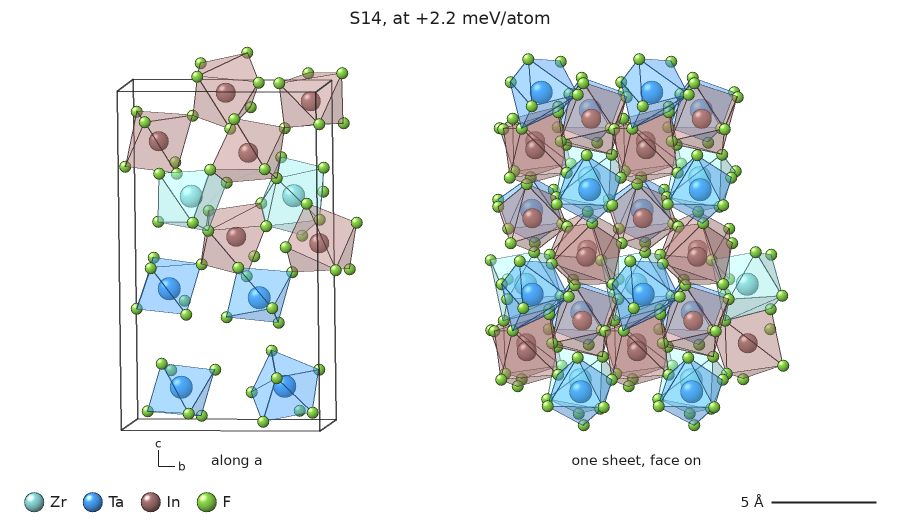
S14, at +2.2 meV/atom, seen along a (left) and as one sheet, face on (right), with its conventional cell outlined. Polyhedra are drawn round Zr, Ta and In.

S15, with 58 atoms in the cell that was calculated:
P1; a 5.389, b 9.851, c 16.075, α 82.6, β 81.6, γ 87.8
Zr 0.775 0.207 0.669
Zr 0.269 0.679 0.679
Ta 0.045 0.631 0.121
Ta 0.370 0.409 0.382
Ta 0.617 0.129 0.119
Ta 0.856 0.894 0.388
In 0.618 0.478 0.970
In 0.783 0.529 0.553
In 0.183 0.331 0.829
In 0.107 0.993 0.985
In 0.281 0.062 0.544
In 0.688 0.851 0.831
F 0.998 0.778 0.030
F 0.280 0.562 0.025
F 0.466 0.429 0.870
F 0.263 0.158 0.905
F 0.962 0.399 0.932
F 0.784 0.542 0.072
F 0.118 0.471 0.184
F 0.307 0.729 0.142
F 0.114 0.840 0.312
F 0.882 0.722 0.463
F 0.658 0.035 0.759
F 0.986 0.652 0.612
F 0.563 0.550 0.689
F 0.975 0.384 0.638
F 0.112 0.318 0.352
F 0.802 0.694 0.199
F 0.122 0.469 0.477
F 0.441 0.270 0.734
F 0.110 0.522 0.764
F 0.892 0.250 0.783
F 0.304 0.574 0.322
F 0.623 0.488 0.438
F 0.454 0.649 0.558
F 0.796 0.132 0.995
F 0.901 0.983 0.108
F 0.950 0.939 0.886
F 0.716 0.664 0.905
F 0.418 0.888 0.931
F 0.371 0.042 0.063
F 0.541 0.991 0.208
F 0.876 0.235 0.136
F 0.619 0.361 0.300
F 0.427 0.234 0.456
F 0.590 0.961 0.474
F 0.593 0.347 0.584
F 0.092 0.088 0.671
F 0.281 0.868 0.611
F 0.391 0.224 0.190
F 0.499 0.302 0.043
F 0.605 0.815 0.348
F 0.969 0.778 0.746
F 0.571 0.086 0.610
F 0.441 0.770 0.763
F 0.838 0.067 0.330
F 0.088 0.963 0.460
F 0.974 0.191 0.541
Zr has 7 or 8 F at 2.01–2.19 Å; Ta has 6 or 7 F at 1.83–2.10 Å; In has 6 to 8 F at 2.02–2.36 Å.
Volume 14.43 Å³/atom. Energy +2.3 meV/atom.
By those neighbours, no two Zr share an anion; no two Ta share an anion; the In polyhedra share corners with one another and form isolated groups and sheets. All the bonds between cations and anions together form sheets.

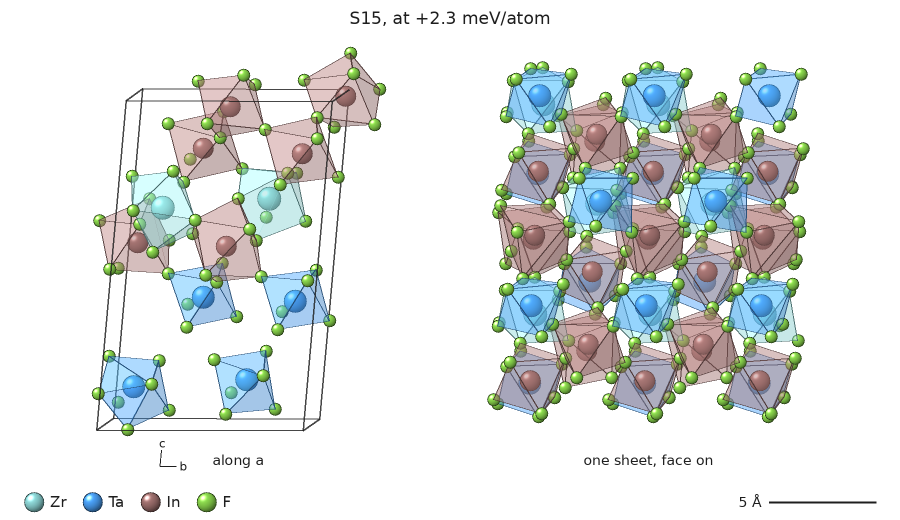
S15, at +2.3 meV/atom, seen along a (left) and as one sheet, face on (right), with its conventional cell outlined. Polyhedra are drawn round Zr, Ta and In.

S16, with 58 atoms in the cell that was calculated:
P1; a 5.369, b 9.900, c 15.992, α 83.9, β 85.4, γ 87.1
Zr 0.776 0.210 0.666
Zr 0.266 0.682 0.677
Ta 0.138 0.630 0.123
Ta 0.310 0.401 0.384
Ta 0.625 0.135 0.096
Ta 0.810 0.890 0.389
In 0.677 0.491 0.968
In 0.753 0.528 0.553
In 0.208 0.336 0.825
In 0.165 0.004 0.986
In 0.260 0.060 0.544
In 0.709 0.860 0.829
F 0.119 0.794 0.046
F 0.341 0.571 0.021
F 0.507 0.414 0.876
F 0.275 0.152 0.891
F 0.012 0.408 0.929
F 0.856 0.575 0.062
F 0.167 0.452 0.170
F 0.426 0.684 0.161
F 0.095 0.845 0.325
F 0.831 0.717 0.462
F 0.695 0.041 0.755
F 0.959 0.655 0.615
F 0.554 0.543 0.685
F 0.966 0.388 0.637
F 0.040 0.316 0.353
F 0.914 0.697 0.202
F 0.083 0.467 0.478
F 0.447 0.272 0.730
F 0.131 0.529 0.765
F 0.903 0.262 0.780
F 0.235 0.566 0.324
F 0.578 0.481 0.437
F 0.423 0.649 0.556
F 0.817 0.159 0.985
F 0.911 0.999 0.100
F 0.905 0.937 0.914
F 0.736 0.668 0.895
F 0.387 0.888 0.902
F 0.506 0.967 0.046
F 0.452 0.057 0.192
F 0.822 0.211 0.166
F 0.532 0.347 0.299
F 0.385 0.228 0.455
F 0.532 0.948 0.468
F 0.575 0.346 0.581
F 0.105 0.098 0.669
F 0.251 0.868 0.610
F 0.289 0.175 0.052
F 0.588 0.338 0.062
F 0.592 0.811 0.328
F 0.012 0.788 0.755
F 0.573 0.082 0.606
F 0.500 0.777 0.743
F 0.777 0.062 0.334
F 0.027 0.960 0.468
F 0.955 0.194 0.540
Zr has 7 or 8 F at 2.02–2.18 Å; Ta has 6 or 7 F at 1.82–2.06 Å; In has 6 to 8 F at 2.02–2.36 Å.
Volume 14.51 Å³/atom. Energy +2.3 meV/atom.
By those neighbours, no two Zr share an anion; no two Ta share an anion; the In polyhedra share corners with one another and form isolated groups and sheets. All the bonds between cations and anions together form sheets.

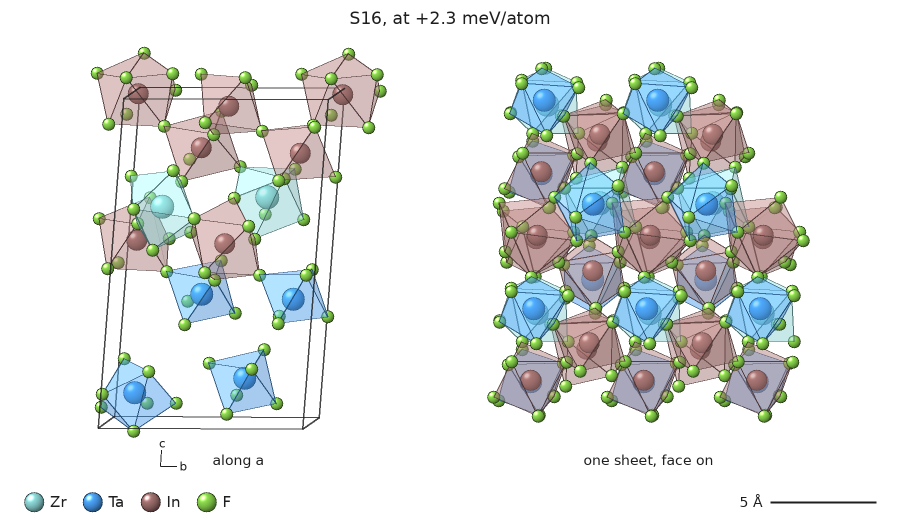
S16, at +2.3 meV/atom, seen along a (left) and as one sheet, face on (right), with its conventional cell outlined. Polyhedra are drawn round Zr, Ta and In.

S17, with 58 atoms in the cell that was calculated:
P1; a 5.593, b 9.268, c 16.245, α 84.1, β 82.6, γ 89.8
Zr 0.470 0.831 0.335
Zr 0.977 0.287 0.332
Ta 0.157 0.411 0.875
Ta 0.820 0.560 0.610
Ta 0.631 0.885 0.884
Ta 0.318 0.060 0.627
In 0.600 0.564 0.021
In 0.377 0.418 0.453
In 0.029 0.672 0.183
In 0.096 0.031 0.026
In 0.875 0.966 0.456
In 0.531 0.185 0.167
F 0.095 0.215 0.937
F 0.411 0.433 0.951
F 0.312 0.581 0.114
F 0.126 0.872 0.119
F 0.819 0.663 0.088
F 0.944 0.465 0.972
F 0.235 0.599 0.836
F 0.377 0.326 0.801
F 0.577 0.093 0.681
F 0.371 0.251 0.559
F 0.455 0.982 0.232
F 0.645 0.382 0.358
F 0.070 0.462 0.388
F 0.432 0.625 0.392
F 0.525 0.600 0.667
F 0.892 0.395 0.821
F 0.648 0.502 0.518
F 0.037 0.061 0.338
F 0.960 0.469 0.239
F 0.210 0.745 0.274
F 0.809 0.364 0.647
F 0.128 0.516 0.541
F 0.252 0.234 0.410
F 0.886 0.903 0.963
F 0.756 0.069 0.847
F 0.766 0.085 0.083
F 0.632 0.375 0.097
F 0.252 0.166 0.097
F 0.439 0.020 0.964
F 0.759 0.843 0.778
F 0.756 0.681 0.903
F 0.998 0.608 0.691
F 0.852 0.754 0.553
F 0.072 0.029 0.552
F 0.203 0.854 0.431
F 0.717 0.749 0.247
F 0.814 0.192 0.449
F 0.335 0.897 0.844
F 0.430 0.763 0.982
F 0.099 0.145 0.701
F 0.799 0.211 0.240
F 0.573 0.016 0.375
F 0.290 0.284 0.249
F 0.258 0.873 0.674
F 0.553 0.980 0.541
F 0.763 0.791 0.401
Zr has 7 or 8 F at 2.00–2.15 Å; Ta has 6 or 7 F at 1.83–2.09 Å; In has 6 to 8 F at 2.02–2.38 Å.
Volume 14.32 Å³/atom. Energy +2.3 meV/atom.
By those neighbours, no two Zr share an anion; no two Ta share an anion; the In polyhedra share corners with one another and form isolated groups and sheets. All the bonds between cations and anions together form sheets.

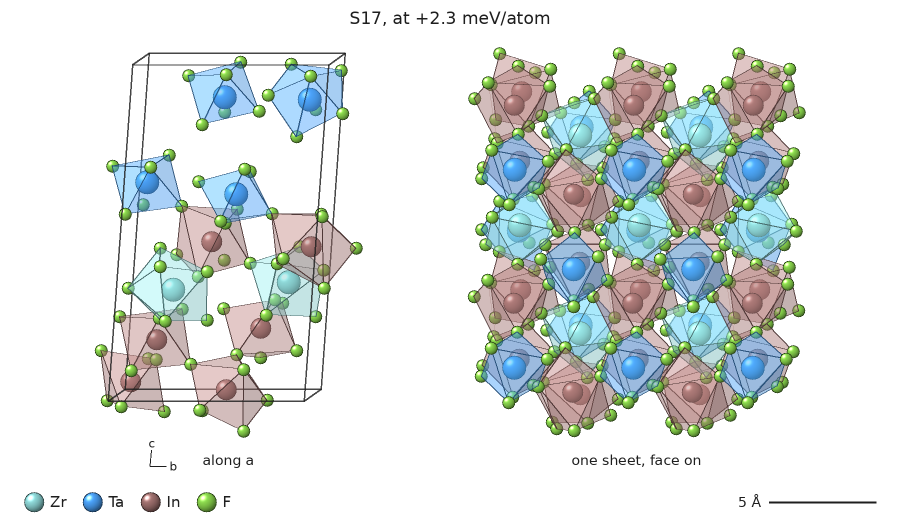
S17, at +2.3 meV/atom, seen along a (left) and as one sheet, face on (right), with its conventional cell outlined. Polyhedra are drawn round Zr, Ta and In.

S34, with 58 atoms in the cell that was calculated:
P1; a 5.448, b 9.701, c 16.433, α 78.6, β 82.2, γ 87.0
Zr 0.791 0.126 0.669
Zr 0.313 0.597 0.671
Ta 0.609 0.964 0.122
Ta 0.406 0.369 0.379
Ta 0.117 0.455 0.113
Ta 0.885 0.861 0.388
In 0.174 0.837 0.976
In 0.822 0.460 0.548
In 0.737 0.735 0.822
In 0.617 0.362 0.975
In 0.300 0.002 0.545
In 0.191 0.227 0.829
F 0.953 0.287 0.924
F 0.826 0.908 0.024
F 0.022 0.750 0.891
F 0.348 0.525 0.003
F 0.519 0.788 0.925
F 0.345 0.953 0.050
F 0.546 0.776 0.162
F 0.892 0.960 0.172
F 0.148 0.809 0.317
F 0.887 0.671 0.457
F 0.172 0.431 0.759
F 0.036 0.576 0.603
F 0.619 0.476 0.685
F 0.007 0.303 0.631
F 0.141 0.303 0.342
F 0.398 0.040 0.199
F 0.160 0.420 0.471
F 0.005 0.689 0.731
F 0.713 0.940 0.762
F 0.467 0.694 0.752
F 0.384 0.550 0.321
F 0.669 0.425 0.437
F 0.491 0.576 0.553
F 0.304 0.294 0.062
F 0.685 0.149 0.054
F 0.464 0.273 0.892
F 0.193 0.023 0.893
F 0.703 0.528 0.876
F 0.856 0.464 0.036
F 0.940 0.523 0.202
F 0.091 0.674 0.075
F 0.635 0.301 0.305
F 0.428 0.183 0.458
F 0.615 0.914 0.470
F 0.608 0.281 0.588
F 0.115 0.010 0.669
F 0.318 0.795 0.603
F 0.962 0.290 0.166
F 0.404 0.451 0.162
F 0.646 0.812 0.330
F 0.455 0.175 0.737
F 0.585 0.008 0.614
F 0.898 0.171 0.777
F 0.893 0.047 0.336
F 0.115 0.906 0.463
F 0.977 0.121 0.541
Zr has 7 or 8 F at 2.00–2.21 Å; Ta has 6 or 7 F at 1.82–2.10 Å; In has 6 to 8 F at 2.02–2.40 Å.
Volume 14.54 Å³/atom. Energy +3.0 meV/atom.
By those neighbours, no two Zr share an anion; no two Ta share an anion; the In polyhedra share corners with one another and form isolated groups and sheets. All the bonds between cations and anions together form sheets.

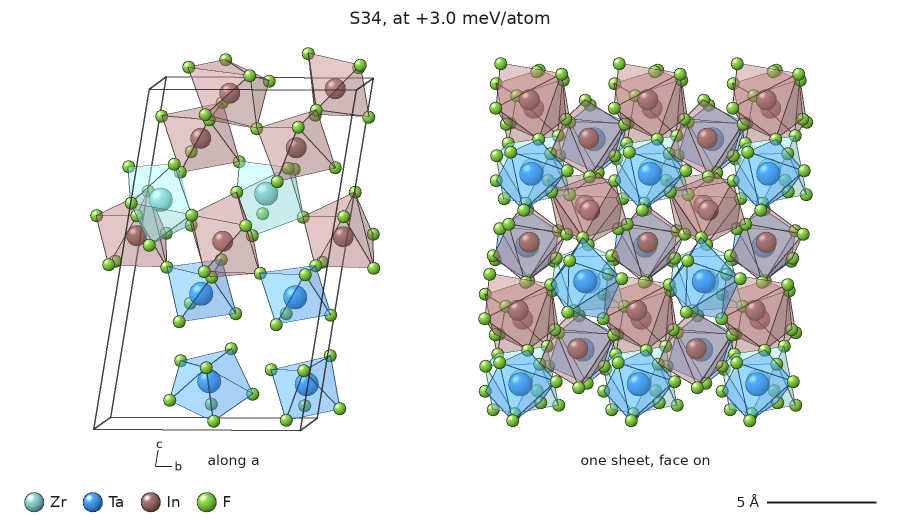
S34, at +3.0 meV/atom, seen along a (left) and as one sheet, face on (right), with its conventional cell outlined. Polyhedra are drawn round Zr, Ta and In.

The lowest state's formation energy from the elements is -3.153 eV per atom. It lies at +19.1 meV/atom against the lowest mixture of the competing phases that were tried. At 0 K in this potential, ZrTa2In3F23 is unstable against decomposition into InF3, TaF5 and Zr3InF15. In this potential, at 100, 200 and 300 K ZrTa2In3F23 is unstable, and would split into InF3, TaF5 and Zr3InF15; at 450 and 600 K it is unstable, and would split into InF3, Zr3InF15 and Ta4F20 gas; at 750 and 900 K it is unstable, and would split into InF3, Zr3InF15 and TaF5 gas.
